# Photoelasticity: RbMgAuBr4, polymorph S3

The nominal charges in RbMgAuBr4 are Rb +1, Mg +2, Au +1 and Br -1.

The modes are from r²SCAN+rVV10, and the response to a field from r²SCAN, in our DFT code.

A strain changes the refractive indices. The photoelastic tensor p is the slope of the inverse of ε∞ against the strain.

The relaxed cell was strained in each of the six ways, in both senses, with the atoms held at their fractional places. The stress in GPa, positive in tension, and the forces in eV/Å are from r²SCAN+rVV10 on a mesh of 4×3×2 k-points. ε∞ is from r²SCAN on a mesh of 3×2×2. Shears are engineering strains, and tensors are listed as xx, yy, zz, yz, xz and xy. Our DFT code returned:

```
strain xx +1%
stress 0.5588 0.2441 0.2551 0.0142 0.0363 0.0685
ε∞ 3.415257 3.391747 3.486799 0.075685 0.085258 -0.004280
Mg1 0.00882 0.01097 0.00521
Mg2 0.01007 -0.01005 0.00149
Mg3 -0.01415 -0.01491 -0.00135
Mg4 -0.02004 0.01740 0.00556
Br1 0.00409 0.00538 -0.02830
Br2 0.03261 -0.02933 -0.01196
Br3 -0.09715 -0.02052 -0.05185
Br4 -0.03108 0.01707 -0.00141
Br5 0.10587 -0.01834 0.06527
Br6 -0.11192 -0.07213 0.02551
Br7 0.11406 0.08034 -0.00923
Br8 -0.00708 0.02980 0.02400
Br9 0.01500 -0.01763 -0.01244
Br10 0.00255 0.01054 0.00783
Br11 -0.00160 0.00981 0.00679
Br12 -0.00959 -0.01341 -0.00664
Br13 0.02979 0.01304 0.02075
Br14 0.02672 -0.00686 -0.03306
Br15 -0.01971 -0.00962 -0.02398
Br16 -0.02840 0.00515 0.02409
Rb1 0.01216 -0.00331 -0.00349
Rb2 -0.00069 0.00050 0.00027
Rb3 -0.00081 -0.00088 0.00603
Rb4 0.01071 -0.00012 0.00008
Au1 -0.01669 0.00928 -0.00726
Au2 -0.01361 0.00554 -0.00803
Au3 0.02269 -0.01132 0.01071
Au4 -0.02263 0.01362 -0.00460

strain xx -1%
stress -0.6001 -0.2644 -0.2753 -0.0152 -0.0423 -0.0763
ε∞ 3.447520 3.429393 3.524076 0.075214 0.086161 -0.004032
Mg1 -0.00994 -0.01100 -0.00451
Mg2 -0.01018 0.01048 -0.00165
Mg3 0.01323 0.01546 0.00091
Mg4 0.02223 -0.01710 -0.00547
Br1 -0.00160 -0.00508 0.02682
Br2 -0.03319 0.03094 0.01165
Br3 0.10267 0.02229 0.05734
Br4 0.03325 -0.01812 0.00399
Br5 -0.11382 0.01850 -0.07300
Br6 0.12104 0.07786 -0.02657
Br7 -0.12500 -0.08886 0.00978
Br8 0.00631 -0.02996 -0.02605
Br9 -0.01945 0.01973 0.01404
Br10 -0.00442 -0.01323 -0.00920
Br11 0.00327 -0.01154 -0.00767
Br12 0.01258 0.01472 0.00894
Br13 -0.03267 -0.01536 -0.02404
Br14 -0.02971 0.00884 0.03394
Br15 0.02305 0.01151 0.02682
Br16 0.02985 -0.00459 -0.02352
Rb1 -0.01393 0.00312 0.00282
Rb2 0.00060 0.00127 -0.00120
Rb3 0.00262 0.00022 -0.00753
Rb4 -0.01208 -0.00123 -0.00058
Au1 0.01949 -0.01008 0.00866
Au2 0.01434 -0.00464 0.00891
Au3 -0.02474 0.01126 -0.01208
Au4 0.02620 -0.01540 0.00845

strain yy +1%
stress 0.2467 0.4676 0.2651 0.0732 -0.0361 -0.0133
ε∞ 3.412963 3.392286 3.485531 0.077536 0.085177 -0.001710
Mg1 -0.01263 0.00903 -0.00740
Mg2 -0.01054 0.00107 0.00273
Mg3 0.01077 -0.01019 0.00850
Mg4 0.01389 0.00861 -0.00282
Br1 0.00301 0.00943 -0.01377
Br2 0.04139 -0.06207 -0.04009
Br3 -0.00321 -0.01375 -0.00755
Br4 -0.02589 0.07428 0.05336
Br5 0.02297 -0.07497 -0.06410
Br6 -0.06781 -0.05491 0.01217
Br7 0.06002 0.05001 0.00452
Br8 -0.04099 0.07997 0.07673
Br9 -0.00142 -0.03530 -0.00891
Br10 -0.00102 0.01365 0.00280
Br11 -0.00138 0.02468 0.01074
Br12 -0.00373 -0.01462 -0.00772
Br13 0.00996 0.00310 0.01285
Br14 0.01010 -0.00519 -0.01304
Br15 -0.01081 -0.00857 -0.00188
Br16 -0.00567 0.00981 0.00639
Rb1 0.00134 0.00479 -0.00880
Rb2 -0.00093 -0.00241 0.00819
Rb3 -0.00018 0.00210 -0.00951
Rb4 -0.00025 -0.00496 0.00127
Au1 -0.00345 0.00493 -0.03504
Au2 -0.00778 0.00378 -0.00692
Au3 0.02711 -0.02761 0.01771
Au4 -0.00288 0.01534 0.00954

strain yy -1%
stress -0.2617 -0.5054 -0.2868 -0.0781 0.0364 0.0167
ε∞ 3.449661 3.428846 3.525423 0.073429 0.086239 -0.006712
Mg1 0.01289 -0.00867 0.00854
Mg2 0.01091 -0.00147 -0.00270
Mg3 -0.01301 0.01006 -0.00944
Mg4 -0.01363 -0.00760 0.00362
Br1 -0.00075 -0.01069 0.01216
Br2 -0.04299 0.06509 0.04186
Br3 0.00390 0.01505 0.00866
Br4 0.02739 -0.07757 -0.05429
Br5 -0.02405 0.07785 0.06787
Br6 0.07264 0.05541 -0.01160
Br7 -0.06369 -0.05201 -0.00557
Br8 0.04373 -0.08225 -0.08237
Br9 0.00304 0.03705 0.00927
Br10 0.00439 -0.01456 -0.00274
Br11 -0.00173 -0.02554 -0.01122
Br12 0.00121 0.01398 0.00843
Br13 -0.00983 -0.00415 -0.01449
Br14 -0.00992 0.00651 0.01190
Br15 0.01147 0.00957 0.00239
Br16 0.00354 -0.00928 -0.00389
Rb1 -0.00176 -0.00430 0.00823
Rb2 0.00143 0.00335 -0.00946
Rb3 0.00147 -0.00319 0.00885
Rb4 -0.00066 0.00452 -0.00205
Au1 0.00589 -0.00657 0.03916
Au2 0.00677 -0.00302 0.00632
Au3 -0.03073 0.02817 -0.01955
Au4 0.00209 -0.01576 -0.00790

strain zz +1%
stress 0.2563 0.2657 0.6058 0.0750 0.0207 -0.0347
ε∞ 3.414389 3.394131 3.492858 0.077550 0.084514 -0.003656
Mg1 -0.00221 -0.00187 0.04369
Mg2 0.01760 -0.00707 0.00365
Mg3 -0.02578 -0.01046 0.02017
Mg4 -0.01561 0.00212 0.00318
Br1 0.01988 0.00876 -0.08869
Br2 0.04690 -0.07013 -0.04358
Br3 -0.08298 -0.02139 -0.03450
Br4 -0.03514 0.08951 0.05054
Br5 0.07237 -0.05559 -0.02089
Br6 -0.01226 -0.00945 0.01418
Br7 0.01538 0.01558 0.00732
Br8 -0.04025 0.06424 0.07425
Br9 0.00692 -0.00644 -0.01213
Br10 0.00571 0.00934 0.00120
Br11 -0.00780 0.00927 0.01750
Br12 -0.00354 -0.00815 0.00473
Br13 0.01370 0.00580 0.06785
Br14 0.00401 0.00293 -0.09295
Br15 0.00269 -0.00740 -0.09788
Br16 0.00019 -0.00638 0.08320
Rb1 -0.00500 -0.00014 -0.00544
Rb2 -0.00232 -0.00068 -0.00580
Rb3 -0.00351 0.00938 0.00440
Rb4 0.00506 0.00004 -0.00118
Au1 -0.00771 0.01108 -0.01351
Au2 -0.01154 -0.00120 -0.00405
Au3 0.02736 -0.03472 0.00199
Au4 0.01786 0.01302 0.02275

strain zz -1%
stress -0.2741 -0.2862 -0.6550 -0.0786 -0.0243 0.0388
ε∞ 3.448267 3.426969 3.518233 0.073428 0.086914 -0.004766
Mg1 0.00332 0.00376 -0.04677
Mg2 -0.01819 0.00687 -0.00443
Mg3 0.02519 0.01084 -0.02307
Mg4 0.01694 -0.00044 -0.00175
Br1 -0.02127 -0.01024 0.09587
Br2 -0.05080 0.07615 0.04271
Br3 0.09083 0.02312 0.03344
Br4 0.03904 -0.09712 -0.04878
Br5 -0.07597 0.05937 0.02342
Br6 0.01359 0.00868 -0.01465
Br7 -0.01701 -0.01720 -0.00775
Br8 0.04246 -0.06724 -0.07767
Br9 -0.00923 0.00674 0.01217
Br10 -0.00590 -0.01087 -0.00046
Br11 0.00857 -0.00985 -0.01756
Br12 0.00426 0.00782 -0.00528
Br13 -0.01179 -0.00606 -0.07427
Br14 -0.00170 -0.00338 0.09775
Br15 -0.00543 0.00729 0.10724
Br16 -0.00435 0.00956 -0.08672
Rb1 0.00532 0.00082 0.00482
Rb2 0.00333 0.00150 0.00554
Rb3 0.00479 -0.01131 -0.00722
Rb4 -0.00642 -0.00032 0.00169
Au1 0.01021 -0.01292 0.01431
Au2 0.01128 0.00244 0.00322
Au3 -0.03065 0.03573 -0.00206
Au4 -0.02040 -0.01373 -0.02376

strain yz +2%
stress 0.0232 0.1302 0.1325 0.4431 -0.0661 -0.0819
ε∞ 3.439449 3.423951 3.519386 0.074704 0.089669 -0.005343
Mg1 0.00296 0.00347 -0.02420
Mg2 -0.01070 -0.00160 0.00198
Mg3 0.00127 0.00021 -0.00778
Mg4 0.00399 0.00475 -0.00025
Br1 -0.01270 -0.03493 0.03169
Br2 0.05009 -0.05609 -0.12440
Br3 -0.03112 0.00130 -0.04599
Br4 -0.01771 0.07994 0.15112
Br5 0.03263 -0.10569 -0.09565
Br6 0.03649 0.02236 -0.01117
Br7 -0.03417 0.00593 0.01272
Br8 -0.07633 0.12979 0.12318
Br9 -0.00099 -0.01711 -0.01036
Br10 -0.00011 0.00044 0.01464
Br11 0.00093 0.02150 0.01062
Br12 -0.00019 -0.01056 -0.00982
Br13 0.00496 0.03253 -0.00085
Br14 0.01496 -0.03048 0.01116
Br15 -0.00947 -0.00778 -0.00440
Br16 -0.00418 0.01849 -0.02449
Rb1 0.01070 -0.01349 -0.00212
Rb2 0.01727 0.02055 0.00281
Rb3 -0.00493 -0.02780 0.02847
Rb4 -0.01036 0.00227 -0.01059
Au1 0.03235 -0.04283 -0.01108
Au2 -0.00369 -0.00746 -0.00953
Au3 -0.01076 -0.00349 -0.02602
Au4 0.01879 0.01577 0.03030

strain yz -2%
stress -0.0360 -0.1723 -0.1750 -0.4567 0.0707 0.0954
ε∞ 3.423655 3.398314 3.492363 0.076118 0.081968 -0.003242
Mg1 -0.00317 -0.00314 0.02427
Mg2 0.01019 0.00175 -0.00238
Mg3 -0.00229 -0.00061 0.00646
Mg4 -0.00235 -0.00328 0.00092
Br1 0.01317 0.03384 -0.03210
Br2 -0.06080 0.07212 0.13589
Br3 0.03360 -0.00069 0.04761
Br4 0.02592 -0.10160 -0.16745
Br5 -0.03456 0.12181 0.11452
Br6 -0.03379 -0.02407 0.01324
Br7 0.03423 -0.00501 -0.01761
Br8 0.08734 -0.14429 -0.13961
Br9 -0.00024 0.01832 0.00994
Br10 0.00159 -0.00142 -0.01309
Br11 -0.00150 -0.02311 -0.01120
Br12 -0.00084 0.00917 0.01031
Br13 -0.00290 -0.03075 -0.00090
Br14 -0.01338 0.03051 -0.01144
Br15 0.00839 0.00825 0.00521
Br16 -0.00065 -0.01653 0.02788
Rb1 -0.01183 0.01341 0.00197
Rb2 -0.01873 -0.01659 -0.00341
Rb3 0.00749 0.02463 -0.02796
Rb4 0.01125 -0.00465 0.00813
Au1 -0.02909 0.04116 0.01684
Au2 0.00124 0.00933 0.00805
Au3 0.00362 0.00675 0.02461
Au4 -0.02190 -0.01531 -0.02873

strain xz +2%
stress 0.0599 -0.0808 0.0240 -0.0731 0.3903 0.0345
ε∞ 3.433568 3.411271 3.503982 0.079282 0.086247 0.000022
Mg1 0.00066 0.01734 -0.03892
Mg2 0.00880 0.00543 0.01352
Mg3 0.00470 -0.00680 -0.02364
Mg4 0.00821 -0.01786 -0.01304
Br1 -0.04303 -0.01412 0.04424
Br2 -0.00364 0.05703 0.07661
Br3 -0.09788 -0.01826 -0.13869
Br4 -0.02565 -0.01512 -0.06229
Br5 0.12102 0.03164 0.12722
Br6 0.03840 0.04100 0.01222
Br7 -0.01524 -0.02414 -0.00426
Br8 0.03275 -0.08913 -0.07518
Br9 -0.02471 -0.00404 0.01913
Br10 0.01277 -0.00743 0.01293
Br11 0.01337 0.00301 -0.01633
Br12 -0.01012 0.00764 -0.00254
Br13 0.05405 -0.00030 0.01055
Br14 -0.06591 0.01387 0.00710
Br15 -0.05100 -0.00745 0.01595
Br16 0.05148 0.00299 0.00705
Rb1 -0.00511 0.01159 -0.01023
Rb2 0.00537 0.01604 -0.00462
Rb3 0.01610 -0.00735 -0.01069
Rb4 -0.00435 -0.00717 0.00819
Au1 -0.00849 0.02527 0.01436
Au2 -0.03882 -0.00576 -0.00782
Au3 0.01377 -0.01169 0.03633
Au4 0.01250 0.00378 0.00282

strain xz -2%
stress -0.0976 0.0639 -0.0664 0.0633 -0.4060 -0.0338
ε∞ 3.429544 3.410325 3.507513 0.071918 0.085361 -0.008273
Mg1 -0.00151 -0.01641 0.03995
Mg2 -0.01120 -0.00425 -0.01556
Mg3 -0.00423 0.00757 0.02111
Mg4 -0.00437 0.01826 0.01423
Br1 0.04327 0.01337 -0.04213
Br2 -0.00010 -0.04973 -0.07416
Br3 0.12245 0.02460 0.15540
Br4 0.02869 0.01213 0.06702
Br5 -0.14290 -0.03344 -0.14254
Br6 -0.03743 -0.04075 -0.01139
Br7 0.01564 0.02252 0.00405
Br8 -0.03278 0.08390 0.06917
Br9 0.02012 0.00621 -0.01755
Br10 -0.01411 0.00458 -0.01426
Br11 -0.01120 -0.00490 0.01526
Br12 0.01152 -0.00625 0.00461
Br13 -0.05375 -0.00156 -0.01741
Br14 0.06483 -0.01227 -0.00037
Br15 0.04996 0.00857 -0.00907
Br16 -0.05258 -0.00177 -0.01116
Rb1 0.00591 -0.00981 0.00982
Rb2 -0.00538 -0.01576 0.00494
Rb3 -0.01382 0.00461 0.00676
Rb4 0.00302 0.00684 -0.01001
Au1 0.01172 -0.02698 -0.01346
Au2 0.03762 0.00409 0.00918
Au3 -0.01777 0.01570 -0.03693
Au4 -0.01164 -0.00908 -0.00557

strain xy +2%
stress 0.1224 -0.0457 -0.0819 -0.0910 0.0342 0.3969
ε∞ 3.432948 3.415669 3.508409 0.077409 0.088246 -0.003636
Mg1 0.02702 0.01611 -0.00723
Mg2 -0.02622 0.01652 -0.01036
Mg3 -0.03304 -0.01278 0.00479
Mg4 0.04008 -0.01003 -0.00277
Br1 0.01002 -0.01145 -0.01071
Br2 -0.05153 0.08044 0.05719
Br3 -0.05180 0.01349 -0.03682
Br4 0.02441 -0.05594 -0.02376
Br5 -0.02939 0.02609 0.02630
Br6 -0.13356 -0.09848 0.02317
Br7 0.13472 0.08318 -0.02547
Br8 0.05574 -0.07337 -0.08577
Br9 -0.03779 -0.01598 0.00310
Br10 0.02900 -0.02279 0.00046
Br11 0.02666 0.01257 -0.00380
Br12 -0.03542 0.01406 0.00557
Br13 0.02895 0.01174 -0.00755
Br14 -0.01921 0.01407 0.00734
Br15 -0.02752 -0.01619 -0.00189
Br16 0.01236 -0.00147 0.01518
Rb1 -0.00606 0.01386 0.01493
Rb2 0.00310 0.00630 0.01810
Rb3 -0.00169 -0.01259 -0.01264
Rb4 -0.00149 -0.00650 -0.01068
Au1 0.00354 -0.00612 0.02839
Au2 0.01097 -0.00944 0.00423
Au3 -0.01128 0.05613 -0.00107
Au4 0.05943 -0.01142 0.03174

strain xy -2%
stress -0.1674 0.0141 0.0650 0.0861 -0.0339 -0.4076
ε∞ 3.428500 3.403974 3.502519 0.074017 0.083516 -0.005093
Mg1 -0.02823 -0.01678 0.00824
Mg2 0.02703 -0.01616 0.01034
Mg3 0.03112 0.01400 -0.00574
Mg4 -0.03971 0.01010 0.00298
Br1 -0.00805 0.01075 0.00966
Br2 0.04919 -0.07645 -0.05462
Br3 0.05214 -0.01399 0.03843
Br4 -0.02240 0.05563 0.02731
Br5 0.03080 -0.02612 -0.02582
Br6 0.15640 0.11226 -0.02781
Br7 -0.15735 -0.09876 0.02755
Br8 -0.05621 0.06970 0.07938
Br9 0.03856 0.01901 -0.00197
Br10 -0.02562 0.02027 -0.00141
Br11 -0.02957 -0.01489 0.00271
Br12 0.03356 -0.01320 -0.00371
Br13 -0.02948 -0.01247 0.00471
Br14 0.01861 -0.01365 -0.00761
Br15 0.02971 0.01753 0.00406
Br16 -0.01353 0.00317 -0.01330
Rb1 0.00537 -0.01151 -0.01548
Rb2 -0.00290 -0.00655 -0.01980
Rb3 0.00317 0.01295 0.00972
Rb4 0.00026 0.00694 0.01154
Au1 -0.00074 0.00512 -0.02625
Au2 -0.00977 0.00778 -0.00120
Au3 0.00735 -0.05488 0.00003
Au4 -0.05970 0.01022 -0.03197
```

For the strain xx, ε∞ xx has the slope (3.415257 − 3.447520)/0.02 = -1.6131. The slope of the inverse is −ε∞⁻¹ (slope) ε∞⁻¹. Here and for the indices, ε∞ is the unstrained one of the permittivity's run, from a mesh of 3×2×2, whose xx, yy, zz, yz, xz and xy are 3.4388, 3.4232, 3.5084, 0.0761, 0.0853, -0.0043. With the light's pairs xx, yy, zz, yz, xz and xy as rows and the strains as columns, and averaged over the symmetry, p with the atoms held is:

```
 0.136   0.155   0.143  -0.033  -0.008  -0.009
 0.161   0.157   0.141  -0.055  -0.001  -0.025
 0.152   0.163   0.104  -0.054   0.008  -0.011
-0.009  -0.024  -0.022   0.005  -0.015  -0.006
-0.003  -0.003   0.004  -0.014  -0.001  -0.009
 0.002  -0.020  -0.004   0.005  -0.017  -0.003
```

The strain's forces shift the atoms by the inverse of the force constants times those forces, and the Raman tensors turn the shifts into a further change of ε∞, 4π/V times their product. That adds:

```
 0.124   0.090   0.109   0.017  -0.020   0.032
 0.083   0.068   0.079   0.028  -0.023   0.013
 0.052   0.044   0.095   0.031   0.001   0.001
 0.004   0.025   0.022   0.004  -0.013  -0.016
-0.016  -0.023  -0.017  -0.010   0.002   0.006
 0.022   0.002  -0.014  -0.018  -0.004   0.019
```

So the whole tensor is:

```
 0.260   0.245   0.252  -0.016  -0.028   0.023
 0.244   0.225   0.220  -0.027  -0.024  -0.012
 0.204   0.207   0.198  -0.024   0.009  -0.010
-0.005   0.002  -0.001   0.010  -0.028  -0.023
-0.019  -0.026  -0.013  -0.023   0.000  -0.003
 0.023  -0.018  -0.018  -0.014  -0.021   0.017
```

The strain yy was repeated from a mesh of 4×3×2, which returned these values of ε∞ for its two senses:

```
3.421301 3.403635 3.487900 0.078522 0.084851 -0.001803
3.458325 3.441606 3.527988 0.074484 0.085891 -0.006926
```

Its largest entry is p₁₁ = 0.260. The tests of the frequencies move the ions' part by up to 0.0006, and the Raman tensors' error by up to 0.0029. That repeat moves its column by up to 0.0060. In quadrature, and rounded up, that is ±0.007. The cutoff and the size of the strains weren't tested.

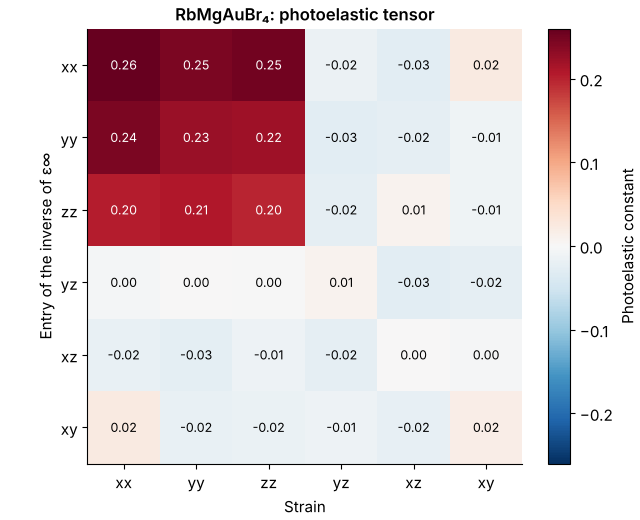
The photoelastic constants of polymorph S3 of RbMgAuBr4, with the atoms free: the change of each entry of the inverse of ε∞ for each strain.

The same stresses and forces give the elastic constants in GPa, with the atoms free:

```
35.2  15.3  12.7   0.6   2.0   3.2
15.3  32.0  15.8   1.9  -1.2  -0.2
12.7  15.8  33.0   2.9   2.8  -0.6
 0.6   1.9   2.9  11.6  -2.2  -1.2
 2.0  -1.2   2.8  -2.2   7.7   0.6
 3.2  -0.2  -0.6  -1.2   0.6  11.4
```

Their inverse gives the strains for a pressure of 1 GPa as -1.6704, -1.4042, -1.9050, 1.0523, 1.2042, 0.4042%. Through p, ε∞ then changes by 0.15337, 0.14138 and 0.12637 along x, y and z, and over 2n that is 0.04135, 0.03821 and 0.03373 in the index for each GPa.

Sound bends light in proportion to n⁶p²/ρv³. The density ρ is 4984 kg/m³, and the speed v of a compression along each axis, taken as √(C/ρ) with that axis's own constant, is 2658, 2534 and 2573 m/s. With the light's polarisation as rows and the sound's direction as columns, the figures in 10⁻¹⁵ s³/kg are:

```
29.39  30.12  30.37
25.60  25.06  22.82
19.18  22.87  19.98
```

That leaves out the coupling to shear waves along an axis of low symmetry.

The error bars are numerical, and rounded up. They leave out the functional's own error, which is usually the larger, and all effects of temperature.

```
Our DFT code, r²SCAN+rVV10, the stress and forces of a strained cell: 28 atoms (P1 at rest), 4×3×2 k-points, 500 eV, 8 s (median of 12 runs) on one NVIDIA GB200 GPU
Our DFT code, r²SCAN, ε∞ of a strained cell: 28 atoms (P1 at rest), 3×2×2 k-points, 500 eV, 25 s (median of 12 runs) on one NVIDIA GB200 GPU
Our DFT code, r²SCAN, ε∞ of a strained cell, from a finer mesh: 28 atoms (P1 at rest), 4×3×2 k-points, 500 eV, 45 s (median of 2 runs) on one NVIDIA GB200 GPU
```
